# The statistical mechanics of SrSn3PbTe9

The nominal charges in SrSn3PbTe9 are Sr +2, Sn +4, Pb +4 and Te -2. This works out the orderings within each of its polymorphs, which polymorph is lowest at each temperature, and whether it would split into other compounds. These energies come from a learned interatomic potential, not from DFT, and are for static structures at zero pressure. Heights are in meV per atom above the lowest state that the search found. A structure is given by its space group, its conventional cell in Å and degrees, and one atom of each site, with its Wyckoff position and fractional coordinates. Wave vectors and meshes refer to the primitive cell that was calculated, which isn't always the one printed. An atom's neighbours are those within 1.2 times the distance of its nearest, with each distance scaled by the two atoms' covalent radii, and any within the sum of those radii.

## Exchanges

The energy in eV to exchange two atoms and relax, from the cheapest to the dearest exchange tried:
In S1, in a cell of 42 atoms: Sr with Sn, 0.65 to 0.88; Sr with Pb, 0.13 to 0.16; Sn with Pb, 0.04 to 0.15.
In S294, in a cell of 42 atoms: Sr with Sn, -0.07 to 0.97; Sr with Pb, -0.05 to 0.45; Sn with Pb, -0.02 to 0.06.
In S314, in a cell of 42 atoms: Sr with Sn, 0.64 to 0.89; Sr with Pb, 0.17 to 0.21; Sn with Pb, 0.04 to 0.20.

## Framework F1

Framework F1 was taken from state S1. In its cell of 56 atoms, Sr, Sn and Pb share sites, which gives 8817900 arrangements. With the shared sites taken as alike it has space group Cm, and 2 symmetry operations map the cell on itself. 3727 distinct ones were relaxed. A lattice cluster expansion proposed most of them, by importance sampling, but every energy is the potential's own. In 2 the atoms left the framework as they relaxed.

At 300 K, kT = 0.02585 eV. For F1, the 10 largest terms g exp(−ΔE/kT), with ΔE in eV for the cell of 56 atoms above its lowest ordering, and g the number of arrangements that an ordering stands for:
1 × exp(−0.0000/0.02585) = 1
2 × exp(−0.0422/0.02585) = 0.3906
2 × exp(−0.0423/0.02585) = 0.3897
2 × exp(−0.0429/0.02585) = 0.3805
2 × exp(−0.0429/0.02585) = 0.3805
2 × exp(−0.0430/0.02585) = 0.3797
2 × exp(−0.0432/0.02585) = 0.3764
2 × exp(−0.0432/0.02585) = 0.3756
2 × exp(−0.0433/0.02585) = 0.374
2 × exp(−0.0434/0.02585) = 0.3732
The other 3717 orderings add 10.33.
Z = 14.75, so F = −kT ln Z = -0.0696 eV for the cell, or -1.24 meV/atom. The mean ΔE is 0.0803 eV, so S = ln Z + ⟨ΔE⟩/kT = 2.691 + 3.105 = 5.796 k for the cell, against ln 8817900 = 15.992 k for a random arrangement.

At 900 K, kT = 0.07756 eV. For F1, the 10 largest terms g exp(−ΔE/kT), with ΔE in eV for the cell of 56 atoms above its lowest ordering, and g the number of arrangements that an ordering stands for:
10.57 × exp(−0.0986/0.07756) = 2.963
78.38 × exp(−0.2611/0.07756) = 2.704
38.23 × exp(−0.2080/0.07756) = 2.617
31.66 × exp(−0.1956/0.07756) = 2.542
98.26 × exp(−0.2876/0.07756) = 2.411
107.4 × exp(−0.3000/0.07756) = 2.244
45.41 × exp(−0.2415/0.07756) = 2.018
65.97 × exp(−0.2746/0.07756) = 1.914
137.9 × exp(−0.3320/0.07756) = 1.909
46.99 × exp(−0.2495/0.07756) = 1.883
The other 3717 orderings add 872.6.
Z = 895.8, so F = −kT ln Z = -0.5272 eV for the cell, or -9.41 meV/atom. The mean ΔE is 0.2983 eV, so S = ln Z + ⟨ΔE⟩/kT = 6.798 + 3.846 = 10.644 k for the cell, against ln 8817900 = 15.992 k for a random arrangement.

For F1 against temperature: the mean energy and the free energy of the arrangements (meV/atom above the lowest state, without vibrations), their entropy and heat capacity (k per atom), the lowest ordering's share, and the Warren–Cowley parameters of nearest shared sites (Sr-Sn, Sr-Pb, Sn-Pb), which are negative where unlike neighbours are commoner than by chance. Where the atoms' sizes differ much, that shell can miss the longer bonds, and since the parameters are normalised by the overall composition they can then pass their usual bounds. An ordering's symmetry copies count as arrangements here. A random arrangement's entropy is 0.286 k per atom.
100 K: E +1.9, F +1.7, S 0.020, C 0.071, lowest 82%, α 0.25 1.00 0.88
200 K: E +2.6, F +1.3, S 0.075, C 0.072, lowest 22%, α 0.35 1.00 0.35; 5.0% rests on samples worth 22 independent ones
300 K: E +3.2, F +0.5, S 0.104, C 0.074, lowest 6.8%, α 0.48 0.96 0.07; 18% rests on samples worth 55 independent ones
450 K: E +4.3, F -1.0, S 0.138, C 0.095, lowest 1.7%, α 0.56 0.81 -0.11; 44% rests on samples worth 221 independent ones
600 K: E +5.5, F -3.0, S 0.164, C 0.083, lowest 0.6%, α 0.55 0.64 -0.16; 65% rests on samples worth 509 independent ones
750 K: E +6.4, F -5.3, S 0.181, C 0.060, lowest 0.2%, α 0.52 0.53 -0.17; 78% rests on samples worth 736 independent ones
900 K: E +7.1, F -7.7, S 0.190, C 0.045, lowest 0.1%, α 0.50 0.47 -0.18; 85% rests on samples worth 863 independent ones
1050 K: E +7.6, F -10.2, S 0.196, C 0.038, lowest 0.1%, α 0.48 0.43 -0.19; 89% rests on samples worth 932 independent ones
1200 K: E +8.1, F -12.7, S 0.201, C 0.037, lowest under 0.05%, α 0.46 0.41 -0.20; 91% rests on samples worth 973 independent ones
1500 K: E +9.1, F -18.1, S 0.210, C 0.044, lowest under 0.05%, α 0.43 0.38 -0.20; 94% rests on samples worth 1027 independent ones
1800 K: E +10.4, F -23.6, S 0.219, C 0.054, lowest under 0.05%, α 0.39 0.35 -0.20; 96% rests on samples worth 1047 independent ones

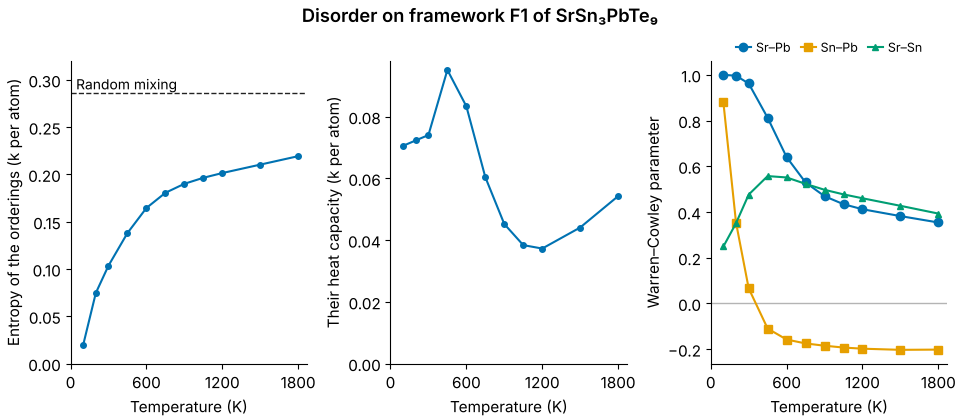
The orderings of framework F1 in equilibrium, without vibrations. Their entropy is 0.104 k per atom at 300 K and 0.190 at 900 K, against 0.286 for random mixing. A negative Warren–Cowley parameter means that unlike neighbours are commoner than by chance.

The lowest ordering of F1:
P1; a 8.886, b 9.937, c 22.399, α 90.5, β 90.0, γ 116.6
Sr 0.825 0.650 0.785
Sr 0.575 0.150 0.785
Sr 0.325 0.650 0.785
Sr 0.076 0.150 0.785
Sn 0.703 0.905 0.952
Sn 0.702 0.904 0.237
Sn 0.827 0.654 0.094
Sn 0.453 0.405 0.952
Sn 0.451 0.404 0.237
Sn 0.577 0.154 0.094
Sn 0.203 0.905 0.952
Sn 0.202 0.904 0.237
Sn 0.327 0.654 0.094
Sn 0.953 0.405 0.952
Sn 0.952 0.404 0.237
Sn 0.077 0.154 0.094
Te 0.825 0.651 0.242
Te 0.701 0.901 0.824
Te 0.836 0.674 0.511
Te 0.700 0.900 0.102
Te 0.951 0.900 0.664
Te 0.830 0.660 0.383
Te 0.826 0.652 0.960
Te 0.705 0.911 0.387
Te 0.576 0.651 0.664
Te 0.575 0.151 0.242
Te 0.451 0.401 0.824
Te 0.586 0.174 0.511
Te 0.450 0.400 0.102
Te 0.701 0.400 0.664
Te 0.580 0.160 0.383
Te 0.576 0.152 0.960
Te 0.455 0.411 0.387
Te 0.326 0.151 0.664
Te 0.325 0.651 0.242
Te 0.201 0.901 0.824
Te 0.337 0.673 0.511
Te 0.200 0.900 0.102
Te 0.450 0.900 0.664
Te 0.330 0.660 0.383
Te 0.326 0.652 0.960
Te 0.205 0.911 0.387
Te 0.076 0.651 0.664
Te 0.075 0.151 0.242
Te 0.951 0.401 0.824
Te 0.087 0.174 0.511
Te 0.950 0.400 0.102
Te 0.200 0.400 0.664
Te 0.080 0.160 0.383
Te 0.076 0.152 0.960
Te 0.955 0.411 0.387
Te 0.826 0.152 0.664
Pb 0.718 0.937 0.537
Pb 0.468 0.436 0.537
Pb 0.218 0.936 0.536
Pb 0.968 0.437 0.536
Sr has 8 Te at 3.26–3.53 Å; Sn has 6 Te at 2.86–3.37 Å; Pb has 8 Te at 3.12–3.64 Å; Te–Te contacts of 2.87–3.16 Å.
Volume 31.59 Å³/atom. Energy +1.8 meV/atom.

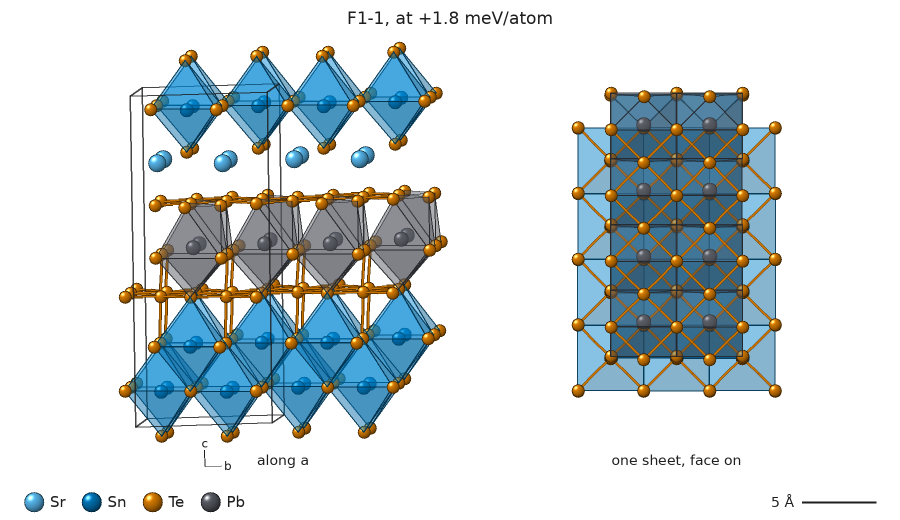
F1-1, at +1.8 meV/atom, seen along a (left) and as one sheet, face on (right), with its conventional cell outlined. Polyhedra are drawn round Sn and Pb, and the bonds of Sr are left out.

The special quasirandom structure of F1, relaxed:
P1; a 8.926, b 10.032, c 22.530, α 92.6, β 90.1, γ 116.4
Sr 0.201 0.900 0.759
Sr 0.184 0.868 0.454
Sr 0.718 0.937 0.045
Sr 0.701 0.899 0.760
Sn 0.875 0.754 0.193
Sn 0.225 0.951 0.050
Sn 0.845 0.680 0.906
Sn 0.625 0.252 0.191
Sn 0.967 0.436 0.049
Sn 0.950 0.399 0.765
Sn 0.587 0.177 0.905
Sn 0.378 0.754 0.193
Sn 0.126 0.252 0.191
Sn 0.451 0.399 0.763
Sn 0.093 0.180 0.905
Sn 0.445 0.389 0.472
Te 0.824 0.642 0.764
Te 0.235 0.972 0.181
Te 0.806 0.619 0.491
Te 0.209 0.924 0.904
Te 0.916 0.831 0.333
Te 0.821 0.631 0.618
Te 0.859 0.691 0.045
Te 0.187 0.873 0.612
Te 0.047 0.594 0.340
Te 0.580 0.158 0.763
Te 0.983 0.469 0.180
Te 0.564 0.129 0.489
Te 0.956 0.416 0.903
Te 0.654 0.327 0.331
Te 0.573 0.133 0.616
Te 0.592 0.194 0.044
Te 0.941 0.381 0.617
Te 0.786 0.072 0.344
Te 0.321 0.641 0.761
Te 0.735 0.971 0.187
Te 0.313 0.619 0.490
Te 0.718 0.921 0.903
Te 0.415 0.832 0.334
Te 0.311 0.630 0.617
Te 0.330 0.691 0.048
Te 0.696 0.891 0.613
Te 0.531 0.561 0.346
Te 0.081 0.159 0.762
Te 0.486 0.473 0.185
Te 0.065 0.129 0.489
Te 0.465 0.418 0.900
Te 0.173 0.328 0.331
Te 0.061 0.134 0.615
Te 0.101 0.195 0.044
Te 0.442 0.384 0.614
Te 0.296 0.092 0.338
Pb 0.942 0.385 0.456
Pb 0.336 0.678 0.906
Pb 0.699 0.899 0.462
Pb 0.476 0.453 0.049
Sr has 6 or 9 Te at 3.20–3.56 Å; Sn has 6 Te at 2.96–3.41 Å; Pb has 6 to 9 Te at 3.06–3.70 Å; Te–Te contacts of 2.84–3.18 Å.
Volume 32.22 Å³/atom. Energy +39.1 meV/atom.

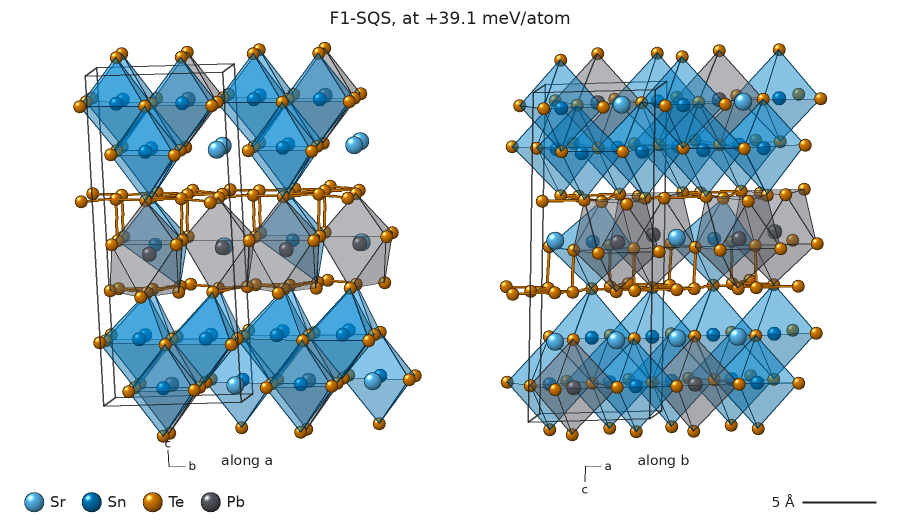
F1-SQS, at +39.1 meV/atom, seen along a (left) and along b (right), with its conventional cell outlined. Polyhedra are drawn round Sn and Pb, and the bonds of Sr are left out.

## Framework F2

Framework F2 was taken from state S294. In its cell of 56 atoms, Sr, Sn and Pb share sites, which gives 8817900 arrangements. With the shared sites taken as alike it has space group P1, and 4 symmetry operations map the cell on itself. 1542 distinct ones were relaxed. A lattice cluster expansion proposed most of them, by importance sampling, but every energy is the potential's own. In 3 the atoms left the framework as they relaxed.

At 300 K, kT = 0.02585 eV. For F2, the 10 largest terms g exp(−ΔE/kT), with ΔE in eV for the cell of 56 atoms above its lowest ordering, and g the number of arrangements that an ordering stands for:
1 × exp(−0.0000/0.02585) = 1
4 × exp(−0.0436/0.02585) = 0.7416
4 × exp(−0.0440/0.02585) = 0.7304
4 × exp(−0.0440/0.02585) = 0.7288
4 × exp(−0.0445/0.02585) = 0.7163
4 × exp(−0.0447/0.02585) = 0.7101
4 × exp(−0.0454/0.02585) = 0.6904
4 × exp(−0.0459/0.02585) = 0.6785
4 × exp(−0.0478/0.02585) = 0.6304
6.151 × exp(−0.1014/0.02585) = 0.122
The other 1532 orderings add 3.09.
Z = 9.839, so F = −kT ln Z = -0.0591 eV for the cell, or -1.06 meV/atom. The mean ΔE is 0.0684 eV, so S = ln Z + ⟨ΔE⟩/kT = 2.286 + 2.648 = 4.934 k for the cell, against ln 8817900 = 15.992 k for a random arrangement.

At 900 K, kT = 0.07756 eV. For F2, the 10 largest terms g exp(−ΔE/kT), with ΔE in eV for the cell of 56 atoms above its lowest ordering, and g the number of arrangements that an ordering stands for:
536.1 × exp(−0.3297/0.07756) = 7.641
299 × exp(−0.2934/0.07756) = 6.799
245.6 × exp(−0.2942/0.07756) = 5.532
155.1 × exp(−0.2627/0.07756) = 5.243
284.3 × exp(−0.3147/0.07756) = 4.917
216 × exp(−0.2944/0.07756) = 4.851
351.7 × exp(−0.3337/0.07756) = 4.76
297.1 × exp(−0.3251/0.07756) = 4.49
318.7 × exp(−0.3354/0.07756) = 4.22
210.8 × exp(−0.3034/0.07756) = 4.219
The other 1532 orderings add 676.4.
Z = 729.1, so F = −kT ln Z = -0.5112 eV for the cell, or -9.13 meV/atom. The mean ΔE is 0.3251 eV, so S = ln Z + ⟨ΔE⟩/kT = 6.592 + 4.191 = 10.783 k for the cell, against ln 8817900 = 15.992 k for a random arrangement.

For F2 against temperature: the mean energy and the free energy of the arrangements (meV/atom above the lowest state, without vibrations), their entropy and heat capacity (k per atom), the lowest ordering's share, and the Warren–Cowley parameters of nearest shared sites (Sr-Sn, Sr-Pb, Sn-Pb), which are negative where unlike neighbours are commoner than by chance. Where the atoms' sizes differ much, that shell can miss the longer bonds, and since the parameters are normalised by the overall composition they can then pass their usual bounds. An ordering's symmetry copies count as arrangements here. A random arrangement's entropy is 0.286 k per atom.
100 K: E +1.9, F +1.7, S 0.017, C 0.062, lowest 85%, α 1.00 1.00 0.91
200 K: E +2.4, F +1.3, S 0.063, C 0.056, lowest 27%, α 1.00 1.00 0.55; 1.6% rests on samples worth 7 independent ones
300 K: E +3.0, F +0.7, S 0.088, C 0.076, lowest 10%, α 1.00 1.00 0.35; 9.2% rests on samples worth 22 independent ones
450 K: E +4.4, F -0.7, S 0.132, C 0.132, lowest 2.8%, α 1.00 1.00 0.14; 38% rests on samples worth 124 independent ones
600 K: E +5.9, F -2.7, S 0.166, C 0.098, lowest 0.8%, α 1.00 1.00 -0.01; 66% rests on samples worth 224 independent ones
750 K: E +6.9, F -4.9, S 0.184, C 0.060, lowest 0.3%, α 1.00 1.00 -0.13; 80% rests on samples worth 274 independent ones
900 K: E +7.5, F -7.4, S 0.193, C 0.040, lowest 0.1%, α 1.00 1.00 -0.21; 87% rests on samples worth 303 independent ones
1050 K: E +8.0, F -9.9, S 0.198, C 0.031, lowest 0.1%, α 1.00 1.00 -0.27; 91% rests on samples worth 322 independent ones
1200 K: E +8.4, F -12.5, S 0.202, C 0.029, lowest under 0.05%, α 0.99 1.00 -0.31; 93% rests on samples worth 336 independent ones
1500 K: E +9.2, F -17.8, S 0.209, C 0.034, lowest under 0.05%, α 0.98 0.98 -0.37; 95% rests on samples worth 356 independent ones
1800 K: E +10.2, F -23.3, S 0.216, C 0.046, lowest under 0.05%, α 0.96 0.96 -0.40; 96% rests on samples worth 377 independent ones

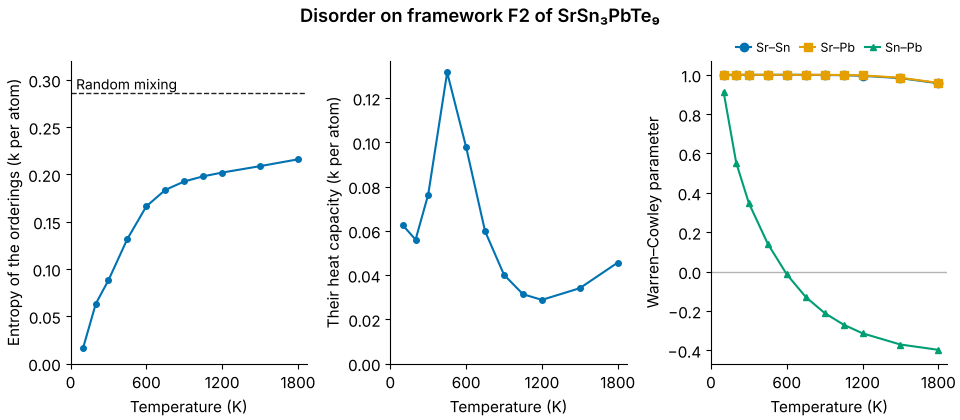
The orderings of framework F2 in equilibrium, without vibrations. Their entropy is 0.088 k per atom at 300 K and 0.193 at 900 K, against 0.286 for random mixing. A negative Warren–Cowley parameter means that unlike neighbours are commoner than by chance.

The lowest ordering of F2:
P1; a 8.881, b 9.938, c 22.408, α 90.1, β 90.2, γ 116.5
Sr 0.473 0.005 0.213
Sr 0.723 0.505 0.213
Sr 0.972 0.005 0.213
Sr 0.222 0.505 0.213
Sn 0.847 0.254 0.046
Sn 0.836 0.250 0.762
Sn 0.966 0.002 0.904
Sn 0.097 0.754 0.046
Sn 0.086 0.750 0.762
Sn 0.216 0.502 0.904
Sn 0.347 0.254 0.046
Sn 0.336 0.250 0.762
Sn 0.466 0.002 0.904
Sn 0.597 0.754 0.046
Sn 0.586 0.750 0.762
Sn 0.716 0.502 0.904
Te 0.961 0.000 0.756
Te 0.847 0.255 0.174
Te 0.946 0.993 0.487
Te 0.839 0.252 0.896
Te 0.097 0.255 0.334
Te 0.831 0.247 0.612
Te 0.469 0.004 0.038
Te 0.956 0.997 0.615
Te 0.722 0.004 0.334
Te 0.211 0.500 0.756
Te 0.097 0.755 0.174
Te 0.196 0.493 0.487
Te 0.089 0.752 0.896
Te 0.346 0.755 0.334
Te 0.080 0.747 0.612
Te 0.719 0.504 0.038
Te 0.206 0.497 0.615
Te 0.972 0.505 0.334
Te 0.461 0.000 0.756
Te 0.347 0.255 0.174
Te 0.447 0.993 0.487
Te 0.339 0.252 0.896
Te 0.596 0.255 0.334
Te 0.331 0.247 0.612
Te 0.969 0.004 0.038
Te 0.457 0.997 0.615
Te 0.222 0.004 0.335
Te 0.711 0.500 0.756
Te 0.597 0.755 0.174
Te 0.696 0.493 0.487
Te 0.589 0.752 0.896
Te 0.847 0.755 0.334
Te 0.581 0.747 0.612
Te 0.219 0.504 0.038
Te 0.706 0.497 0.615
Te 0.471 0.503 0.334
Pb 0.809 0.238 0.461
Pb 0.060 0.738 0.462
Pb 0.310 0.238 0.463
Pb 0.559 0.737 0.462
Sr has 8 Te at 3.26–3.51 Å; Sn has 6 Te at 2.86–3.38 Å; Pb has 7 or 8 Te at 3.11–3.72 Å (uncounted ones from 3.73); Te–Te contacts of 2.87–3.16 Å.
Volume 31.59 Å³/atom. Energy +1.7 meV/atom.

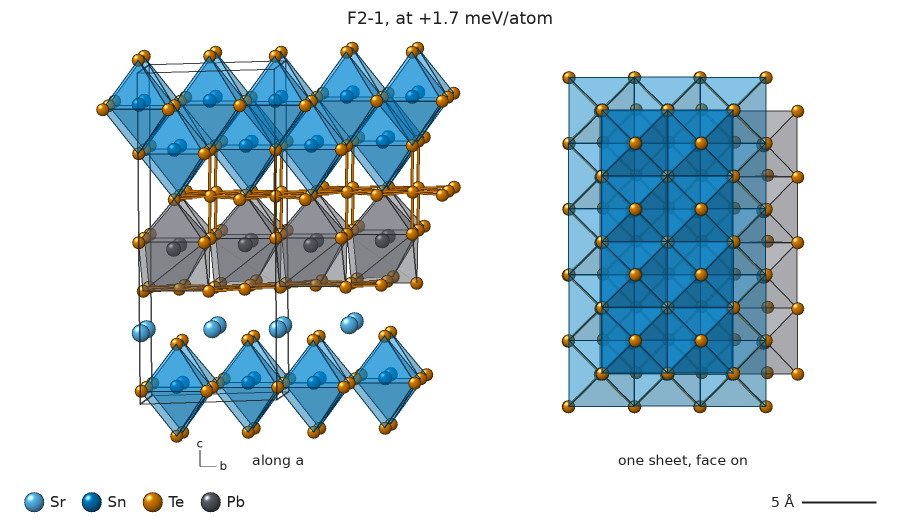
F2-1, at +1.7 meV/atom, seen along a (left) and as one sheet, face on (right), with its conventional cell outlined. Polyhedra are drawn round Sn and Pb, and the bonds of Sr are left out.

The special quasirandom structure of F2, relaxed:
P1; a 8.985, b 10.034, c 22.355, α 90.8, β 90.3, γ 116.6
Sr 0.815 0.216 0.455
Sr 0.838 0.253 0.044
Sr 0.838 0.249 0.755
Sr 0.220 0.508 0.906
Sn 0.973 0.013 0.900
Sn 0.494 0.046 0.187
Sn 0.041 0.692 0.444
Sn 0.090 0.758 0.054
Sn 0.739 0.543 0.185
Sn 0.349 0.270 0.055
Sn 0.337 0.251 0.767
Sn 0.462 0.003 0.900
Sn 0.987 0.049 0.188
Sn 0.547 0.696 0.456
Sn 0.718 0.513 0.899
Sn 0.240 0.549 0.192
Te 0.973 0.002 0.764
Te 0.848 0.269 0.185
Te 0.941 0.961 0.486
Te 0.834 0.253 0.900
Te 0.075 0.243 0.335
Te 0.839 0.251 0.608
Te 0.452 0.008 0.052
Te 0.974 0.995 0.611
Te 0.708 0.995 0.333
Te 0.221 0.498 0.759
Te 0.098 0.769 0.185
Te 0.196 0.477 0.486
Te 0.086 0.759 0.905
Te 0.349 0.755 0.336
Te 0.089 0.753 0.615
Te 0.714 0.511 0.049
Te 0.213 0.495 0.611
Te 0.947 0.470 0.335
Te 0.455 0.001 0.764
Te 0.351 0.270 0.186
Te 0.434 0.962 0.486
Te 0.348 0.254 0.904
Te 0.591 0.241 0.334
Te 0.332 0.239 0.615
Te 0.981 0.009 0.052
Te 0.445 0.992 0.610
Te 0.215 0.993 0.332
Te 0.705 0.499 0.762
Te 0.600 0.768 0.186
Te 0.694 0.477 0.486
Te 0.603 0.762 0.901
Te 0.828 0.744 0.335
Te 0.578 0.733 0.610
Te 0.221 0.511 0.054
Te 0.708 0.498 0.612
Te 0.477 0.516 0.337
Pb 0.085 0.743 0.763
Pb 0.295 0.185 0.449
Pb 0.599 0.772 0.050
Pb 0.590 0.756 0.759
Sr has 6 or 9 Te at 3.16–3.56 Å; Sn has 5 to 8 Te at 2.93–3.60 Å (uncounted ones from 3.68); Pb has 6 or 7 Te at 3.02–3.58 Å; Te–Te contacts of 2.79–3.18 Å.
Volume 32.19 Å³/atom. Energy +39.4 meV/atom.

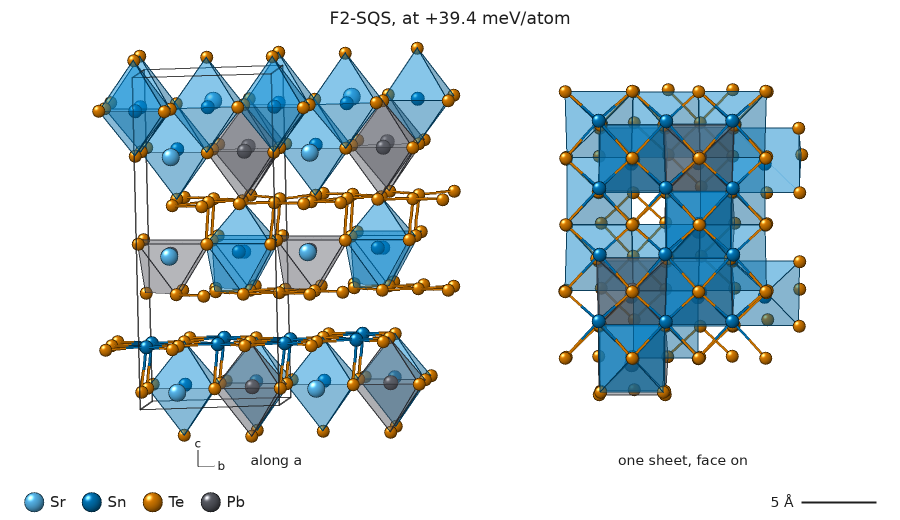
F2-SQS, at +39.4 meV/atom, seen along a (left) and as one sheet, face on (right), with its conventional cell outlined. Polyhedra are drawn round Sn and Pb where four to nine neighbours enclose it, and the bonds of Sr are left out.

## Framework F3

Framework F3 was taken from state S314. In its cell of 42 atoms, Sr, Sn and Pb share sites, which gives 100100 arrangements. With the shared sites taken as alike it has space group P1, and 1 symmetry operations map the cell on itself. 1258 distinct ones were relaxed. A lattice cluster expansion proposed most of them, by importance sampling, but every energy is the potential's own. In 11 the atoms left the framework as they relaxed.

At 300 K, kT = 0.02585 eV. For F3, the 10 largest terms g exp(−ΔE/kT), with ΔE in eV for the cell of 42 atoms above its lowest ordering, and g the number of arrangements that an ordering stands for:
1 × exp(−0.0000/0.02585) = 1
1 × exp(−0.0235/0.02585) = 0.4033
1 × exp(−0.0420/0.02585) = 0.197
1 × exp(−0.0446/0.02585) = 0.1778
1 × exp(−0.0466/0.02585) = 0.165
1 × exp(−0.0466/0.02585) = 0.1647
1 × exp(−0.0548/0.02585) = 0.12
1 × exp(−0.0627/0.02585) = 0.08857
1 × exp(−0.0627/0.02585) = 0.08828
1 × exp(−0.0654/0.02585) = 0.07982
The other 1248 orderings add 0.9426.
Z = 3.427, so F = −kT ln Z = -0.0318 eV for the cell, or -0.76 meV/atom. The mean ΔE is 0.0491 eV, so S = ln Z + ⟨ΔE⟩/kT = 1.232 + 1.897 = 3.129 k for the cell, against ln 100100 = 11.514 k for a random arrangement.

At 900 K, kT = 0.07756 eV. For F3, the 10 largest terms g exp(−ΔE/kT), with ΔE in eV for the cell of 42 atoms above its lowest ordering, and g the number of arrangements that an ordering stands for:
1 × exp(−0.0000/0.07756) = 1
3.984 × exp(−0.1299/0.07756) = 0.7466
1 × exp(−0.0235/0.07756) = 0.7388
1 × exp(−0.0420/0.07756) = 0.5818
1 × exp(−0.0446/0.07756) = 0.5623
1 × exp(−0.0466/0.07756) = 0.5485
1 × exp(−0.0466/0.07756) = 0.5482
1 × exp(−0.0548/0.07756) = 0.4933
33.79 × exp(−0.3288/0.07756) = 0.4872
2.534 × exp(−0.1328/0.07756) = 0.4573
The other 1248 orderings add 51.74.
Z = 57.91, so F = −kT ln Z = -0.3148 eV for the cell, or -7.49 meV/atom. The mean ΔE is 0.2312 eV, so S = ln Z + ⟨ΔE⟩/kT = 4.059 + 2.981 = 7.040 k for the cell, against ln 100100 = 11.514 k for a random arrangement.

For F3 against temperature: the mean energy and the free energy of the arrangements (meV/atom above the lowest state, without vibrations), their entropy and heat capacity (k per atom), the lowest ordering's share, and the Warren–Cowley parameters of nearest shared sites (Sr-Sn, Sr-Pb, Sn-Pb), which are negative where unlike neighbours are commoner than by chance. Where the atoms' sizes differ much, that shell can miss the longer bonds, and since the parameters are normalised by the overall composition they can then pass their usual bounds. An ordering's symmetry copies count as arrangements here. A random arrangement's entropy is 0.274 k per atom.
100 K: E +7.4, F +7.3, S 0.009, C 0.027, lowest 92%, α 0.36 1.00 0.41
200 K: E +7.9, F +7.1, S 0.044, C 0.070, lowest 55%, α 0.37 1.00 0.29
300 K: E +8.5, F +6.6, S 0.075, C 0.080, lowest 29%, α 0.38 0.98 0.19; 4.0% rests on samples worth 13 independent ones
450 K: E +9.6, F +5.4, S 0.109, C 0.089, lowest 12%, α 0.40 0.90 0.13; 16% rests on samples worth 39 independent ones
600 K: E +10.8, F +3.8, S 0.135, C 0.090, lowest 5.7%, α 0.41 0.80 0.12; 31% rests on samples worth 85 independent ones
750 K: E +11.9, F +1.9, S 0.154, C 0.080, lowest 3.0%, α 0.41 0.70 0.13; 45% rests on samples worth 137 independent ones
900 K: E +12.8, F -0.2, S 0.168, C 0.068, lowest 1.7%, α 0.40 0.63 0.13; 55% rests on samples worth 178 independent ones
1050 K: E +13.7, F -2.4, S 0.177, C 0.060, lowest 1.1%, α 0.39 0.58 0.14; 63% rests on samples worth 206 independent ones
1200 K: E +14.4, F -4.7, S 0.185, C 0.056, lowest 0.7%, α 0.38 0.54 0.14; 69% rests on samples worth 223 independent ones
1500 K: E +15.9, F -9.7, S 0.198, C 0.059, lowest 0.4%, α 0.37 0.49 0.14; 77% rests on samples worth 249 independent ones
1800 K: E +17.5, F -14.9, S 0.209, C 0.066, lowest 0.2%, α 0.35 0.45 0.14; 82% rests on samples worth 274 independent ones

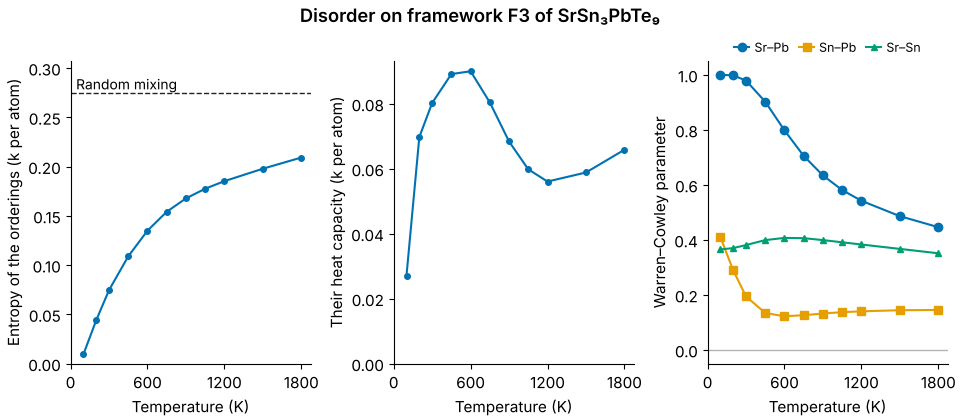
The orderings of framework F3 in equilibrium, without vibrations. Their entropy is 0.075 k per atom at 300 K and 0.168 at 900 K, against 0.274 for random mixing. A negative Warren–Cowley parameter means that unlike neighbours are commoner than by chance.

The lowest ordering of F3:
P1; a 4.443, b 13.416, c 22.920, α 101.2, β 90.8, γ 90.0
Sr 0.292 0.300 0.837
Sr 0.304 0.635 0.833
Sr 0.304 0.965 0.832
Sn 0.828 0.188 0.000
Sn 0.321 0.166 0.430
Sn 0.319 0.398 0.140
Sn 0.836 0.523 0.000
Sn 0.326 0.498 0.426
Sn 0.319 0.740 0.139
Sn 0.828 0.856 0.000
Sn 0.326 0.830 0.426
Sn 0.319 0.069 0.139
Te 0.380 0.208 0.558
Te 0.800 0.482 0.874
Te 0.828 0.330 0.423
Te 0.808 0.239 0.149
Te 0.306 0.358 0.004
Te 0.311 0.455 0.281
Te 0.813 0.282 0.288
Te 0.760 0.261 0.717
Te 0.324 0.426 0.718
Te 0.377 0.535 0.555
Te 0.806 0.814 0.873
Te 0.835 0.665 0.428
Te 0.812 0.570 0.141
Te 0.307 0.690 0.005
Te 0.311 0.778 0.281
Te 0.890 0.614 0.275
Te 0.820 0.597 0.714
Te 0.262 0.759 0.710
Te 0.377 0.878 0.554
Te 0.801 0.145 0.873
Te 0.828 0.996 0.423
Te 0.808 0.906 0.149
Te 0.308 0.024 0.005
Te 0.391 0.118 0.285
Te 0.814 0.956 0.288
Te 0.820 0.922 0.713
Te 0.325 0.097 0.716
Pb 0.938 0.387 0.596
Pb 0.921 0.713 0.573
Pb 0.938 0.054 0.595
Sr has 9 Te at 3.24–3.88 Å; Sn has 6 Te at 2.84–3.36 Å; Pb has 6 or 7 Te at 3.07–3.62 Å; Te–Te contacts of 2.86–3.13 Å.
Volume 31.90 Å³/atom. Energy +7.3 meV/atom.

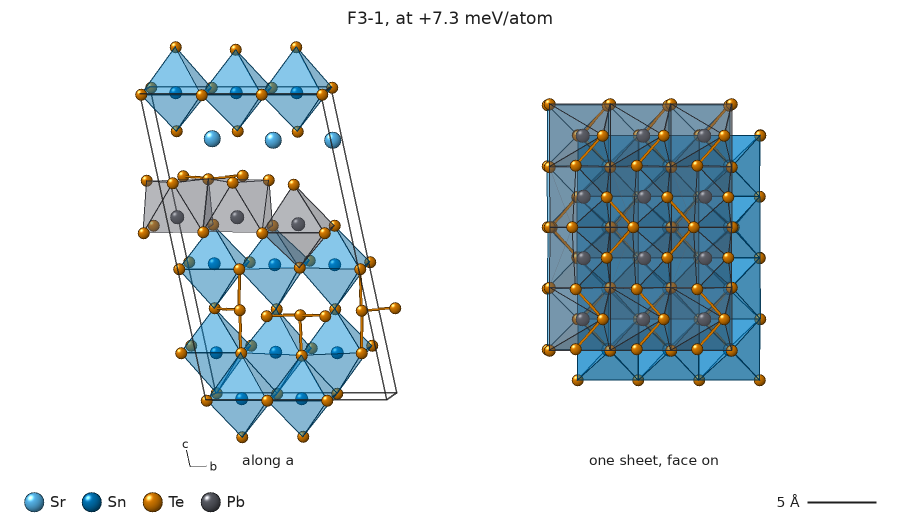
F3-1, at +7.3 meV/atom, seen along a (left) and as one sheet, face on (right), with its conventional cell outlined. Polyhedra are drawn round Sn and Pb, and the bonds of Sr are left out.

The special quasirandom structure of F3, relaxed:
P1; a 4.479, b 13.522, c 22.812, α 101.7, β 90.4, γ 90.0
Sr 0.279 0.636 0.832
Sr 0.315 0.064 0.139
Sr 0.873 0.386 0.599
Sn 0.185 0.302 0.846
Sn 0.177 0.973 0.839
Sn 0.828 0.189 0.999
Sn 0.338 0.173 0.436
Sn 0.837 0.521 0.999
Sn 0.347 0.498 0.427
Sn 0.317 0.737 0.137
Sn 0.947 0.714 0.571
Sn 0.992 0.050 0.607
Te 0.377 0.203 0.562
Te 0.769 0.479 0.873
Te 0.852 0.334 0.425
Te 0.816 0.241 0.151
Te 0.295 0.357 0.993
Te 0.325 0.456 0.279
Te 0.835 0.280 0.287
Te 0.776 0.265 0.721
Te 0.344 0.425 0.719
Te 0.374 0.541 0.555
Te 0.770 0.818 0.866
Te 0.863 0.661 0.430
Te 0.818 0.570 0.138
Te 0.302 0.683 0.998
Te 0.327 0.774 0.279
Te 0.911 0.615 0.274
Te 0.828 0.596 0.712
Te 0.255 0.756 0.705
Te 0.395 0.878 0.562
Te 0.754 0.148 0.871
Te 0.855 0.006 0.425
Te 0.815 0.896 0.152
Te 0.296 0.028 0.994
Te 0.424 0.117 0.287
Te 0.837 0.957 0.294
Te 0.844 0.923 0.718
Te 0.355 0.102 0.721
Pb 0.318 0.401 0.136
Pb 0.825 0.856 0.997
Pb 0.350 0.832 0.429
Sr has 6 or 9 Te at 3.24–3.88 Å; Sn has 5 or 6 Te at 2.83–3.55 Å (uncounted ones from 3.59); Pb has 6 Te at 2.94–3.47 Å; Te–Te contacts of 2.84–3.19 Å.
Volume 32.21 Å³/atom. Energy +31.8 meV/atom.

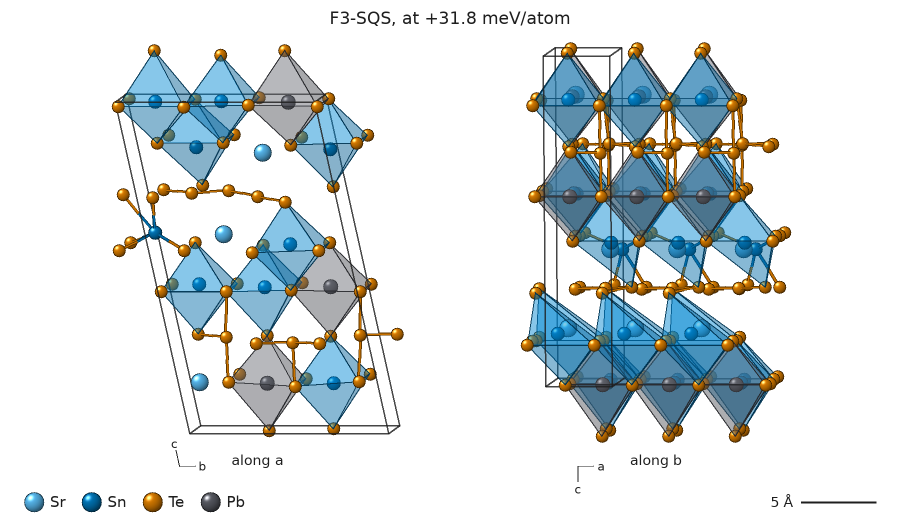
F3-SQS, at +31.8 meV/atom, seen along a (left) and along b (right), with its conventional cell outlined. Polyhedra are drawn round Sn and Pb where four to nine neighbours enclose it, and the bonds of Sr are left out.

## Competing phases

127 phases of these elements were relaxed in the same potential. They are known or predicted structures, some with an element swapped. The lowest mixture of them with the composition SrSn3PbTe9, by shares of the atoms, with formation energies in eV per atom:
0.1429 of SrTe (Fm-3m), -2.0218
0.2857 of Te (P3221), 0.0000
0.2857 of SnTe (R3m), -0.3116
0.2857 of SnTe2Pb (R-3m), -0.3341
The mixture's formation energy is -0.4733 and that of the lowest state of SrSn3PbTe9 is -0.4581 eV per atom, so the crystal lies 15.2 meV/atom above the mixture at 0 K, without zero-point energy. At 0 K in this potential, SrSn3PbTe9 is unstable against decomposition into SrTe, Te, SnTe and SnTe2Pb. A competing phase that the list lacks would raise that height.

Other phases, with the space group that each started in, its formation energy in eV per atom and its height in meV per atom above that mixture's plane:
SnTe (Fm-3m) -0.312, 0
SnTe5Pb4 (R-3m) -0.347, 0
Sn4Te5Pb (R-3m) -0.320, 0
TePb (Fm-3m) -0.356, 0
Sn5Te6Pb (C2/m) -0.318, +1
Sn4Te5 (P-3m1) -0.276, +1
SnTe6Pb5 (C2/m) -0.348, +1
Sn2Te3Pb (Immm) -0.325, +1
Sn3Te4Pb (Cmmm) -0.322, +1
Sn4Te5Pb (I4/mmm) -0.318, +2
SnTe4Pb3 (P4/mmm) -0.343, +3
SnTe2Pb (P4/mmm) -0.330, +4
SrTe2 (I4/mcm) -1.343, +5
Sn5Te7 (P-3m1) -0.254, +6
Sn7Te10 (R-3m) -0.250, +6
SnTe (Cmcm) -0.305, +7
Sn2Te3 (R-3m) -0.241, +8
Sn3Te4 (R-3m) -0.259, +8
Sn7Te8 (R3m) -0.281, +10
Sr4Te5Pb (I4/mmm) -1.675, +14
SrTe2Pb (P4/mmm) -1.171, +18
Sn5Te6 (C2/m) -0.264, +19
SrTe5Pb4 (Immm) -0.670, +19
SrTe6Pb5 (C2/m) -0.614, +20
Sr5Te6Pb (C2/m) -1.723, +21
Te2Pb (I4/mcm) -0.216, +22
Sr4SnTe5 (I4/mmm) -1.657, +23
Sr3Te4Pb (Pmmm) -1.582, +23
SrTe3Pb2 (Immm) -0.882, +29
Sr2Te3Pb (Immm) -1.437, +30
Sr5SnTe6 (C2/m) -1.706, +31
Sr3SnTe4 (P4/mmm) -1.563, +32
SrSn4Te5 (Immm) -0.619, +35
SrSn5Te6 (C2/m) -0.562, +35
SrSnTe2 (P4/mmm) -1.128, +39
SnTe3Pb (Pnma) -0.223, +44
SrSnTe3 (Pnma) -0.889, +44
Sr2SnTe4 (Ama2) -1.199, +45
Sn2Te3 (Pnma) -0.203, +46
SnTe5 (P2/m) -0.057, +47
Sr2SnTe3 (Immm) -1.404, +47
SrSn3Te4 (Cmmm) -0.690, +49
SrSn2Te3 (Immm) -0.832, +50
Te3Pb (P4/mmm) -0.127, +51
SnTe2 (P63mc) -0.154, +54
SnTe2 (P-3m1) -0.153, +55
SnTe3 (P4/mmm) -0.101, +55
SnTe2 (Fd-3m) -0.150, +58
Te (Pm-3m) 0.066, +66
Sn (Fd-3m) 0.000, +623
Sr4Te3 (R-3m) -1.671, +639
Sn (I41/amd) 0.037, +660
Sn (Pm-3n) 0.063, +686
Sn (I4/mmm) 0.085, +709
Pb (Fm-3m) 0.000, +713
Pb (P63/mmc) 0.005, +718
SnPb8 (I4/mmm) 0.018, +721
Pb (P63/mmc) 0.009, +722
Sn2Pb13 (P-1) 0.021, +722
SnPb4 (R-3m) 0.027, +723
SnPb7 (Fm-3m) 0.021, +723
SnPb5 (Cmmm) 0.027, +726
SrPb7 (Fm-3m) -0.189, +940
SrPb8 (I4/mmm) -0.132, +951
SrSn4 (Cmcm) -0.346, +961
SrPb5 (P6/mmm) -0.233, +1035
SrSn3 (R-3m) -0.432, +1046
SrSn3 (P63/mmc) -0.429, +1049
Sr5Sn2Te2 (Cmce) -1.316, +1069
SrPb4 (Cmcm) -0.306, +1074
SrSn2Pb (P4/mmm) -0.404, +1097
Sr2Sn3Pb3 (Pmmm) -0.404, +1108
SrSnPb2 (P4/mmm) -0.404, +1119
SrPb3 (P4mm) -0.415, +1130
SrPb3 (Pm-3m) -0.413, +1133
SrPb3 (R-3m) -0.407, +1139
SrSn2 (P63mc) -0.589, +1174
SrSn2 (P-3m1) -0.576, +1187
SrSn2 (Pnma) -0.545, +1218
Sr3Sn5 (Cmcm) -0.631, +1275
SrPb2 (Pnma) -0.476, +1348
Sr2Sn3 (P4/mbm) -0.619, +1373
SrPb2 (P-3m1) -0.443, +1380
Sr3Pb5 (Cmcm) -0.550, +1412
Sr2Sn2Pb (Cmmm) -0.577, +1433
Sr3Sn4 (Cmcm) -0.646, +1443
Sr2Pb3 (P4/mbm) -0.564, +1482
SrSn (Cmcm) -0.771, +1563
Sr3Pb4 (Cmcm) -0.567, +1574
SrSn (Pnma) -0.755, +1579
Sr4Sn3Pb (Pmm2) -0.742, +1603
Sr2SnPb (Amm2) -0.714, +1642
Sr4SnPb3 (Pmm2) -0.692, +1676
SrPb (Cmcm) -0.670, +1708
SrPb (Pnma) -0.650, +1729
Sr5Sn4 (C2/m) -0.729, +1795
Sr5Sn4 (Pnma) -0.712, +1811
Sr5Pb4 (Pnma) -0.663, +1901
Sr3Sn2 (P43212) -0.710, +1965
Sr5Sn3 (I4/mcm) -0.725, +2036
Sr5Sn2Pb (I4/mcm) -0.711, +2061
Sr3Pb2 (P4/mbm) -0.616, +2095
Sr5Sn3 (P63/mcm) -0.653, +2108
Sr9Sn5 (R-3) -0.698, +2124
Sr5Pb3 (I4/mcm) -0.660, +2134
Sr5Pb3 (P63/mcm) -0.629, +2166
Sr2Sn (Pnma) -0.714, +2190
Sr2Sn (Fm-3m) -0.688, +2215
Sr2Sn (P63/mmc) -0.675, +2228
Sr2Pb (Pnma) -0.657, +2277
Sr2Pb (Fm-3m) -0.623, +2310
Sr5Sn2 (C2/c) -0.555, +2511
Sr5Pb2 (C2/c) -0.516, +2576
Sr (Fm-3m) 0.000, +4044
Sr (P63/mmc) 0.002, +4045
Sr (P63/mmc) 0.004, +4048
Sr (Im-3m) 0.014, +4058

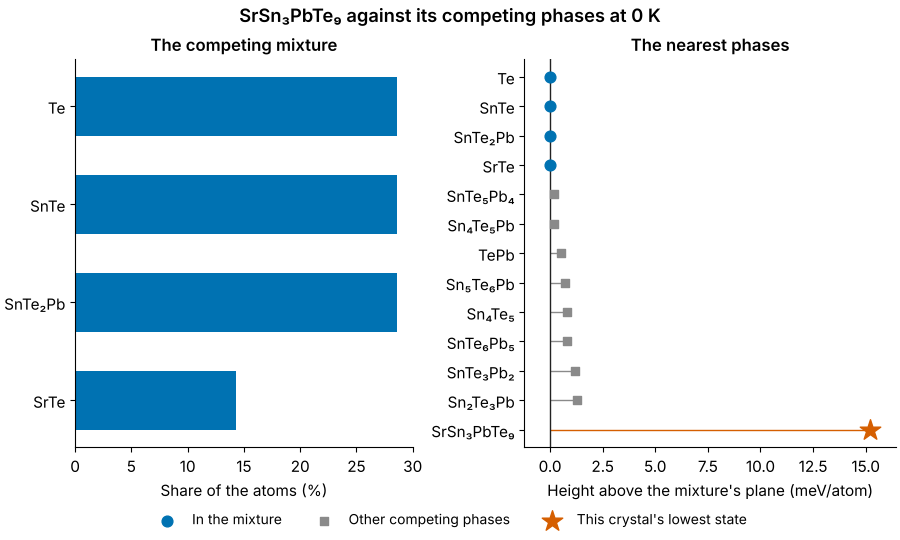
At 0 K the lowest state of SrSn3PbTe9 lies 15.2 meV/atom above the lowest mixture of the competing phases that were tried, which by shares of the atoms is 29% Te, 29% SnTe, 29% SnTe2Pb and 14% SrTe. On the right, the lowest form of each nearby phase is set against a plane through the mixture's energies.

## The polymorphs against temperature

A polymorph is one ordered structure, or one framework with all its orderings, and states of nearly the same structure count as one. Its free energy is its static energy, with the free energy of its own orderings if it has any, plus harmonic vibrations, which for a framework are interpolated between those of up to three orderings. The symmetry copies of a framework's lowest ordering don't count as entropy in it, though some may remain where its symmetry wasn't found. Polymorphs don't mix: at each temperature the crystal takes the one of lowest free energy. The harmonic estimate flatters floppy frameworks, above all when hot, and knows nothing of melting. Orderings are worked out for only a few frameworks at most, so any other polymorph has no entropy of mixing, and its free energy is an upper bound.

The polymorphs in order of free energy at 300 K, with the space group (at a tolerance of its own, so it can differ from the other tables') and the volume in Å³/atom of the lowest state, and the energy in meV per atom above the products: static, and then the free energy at 100, 300, 600 and 900 K:
F1, P1, 31.75: +15.2; +14.2, +12.8, +7.0, +0.2 (orderings of one framework, which takes in F2)
F3, P1, 31.90: +22.6; +21.8, +19.9, +14.7, +7.8 (orderings of one framework)
S772, P1, 31.54: +28.4; +27.4, +25.6, +23.0, +20.6 (its lowest state is S746; vibrations borrowed from the most alike state)
S688, P1, 31.56: +28.0; +27.3, +26.4, +25.3, +24.2
S698, P1, 31.55: +28.0; +27.4, +26.6, +25.5, +24.6
S851, P1, 31.61: +29.2; +28.1, +26.6, +24.5, +22.2 (vibrations borrowed from the most alike state)
S830, P1, 31.52: +29.1; +28.5, +27.7, +26.8, +25.9
S737, P1, 31.51: +28.4; +28.0, +27.9, +27.8, +27.8
S1081, P1, 32.17: +30.9; +29.7, +28.0, +25.6, +23.2 (vibrations borrowed from the most alike state)
S1027, P1, 31.58: +30.4; +29.6, +28.2, +26.3, +23.7 (its lowest state is S999; vibrations borrowed from the most alike state; soft modes, so its free energy is rough)
S1010, P1, 31.84: +30.5; +29.6, +28.4, +26.6, +25.0 (vibrations borrowed from the most alike state)
S1009, P1, 31.83: +30.0; +29.4, +28.6, +27.1, +25.5 (its lowest state is S934; vibrations borrowed from the most alike state)
S902, P1, 31.43: +29.8; +29.6, +29.7, +30.1, +30.5
S1486, P1, 31.64: +37.7; +34.8, +29.9, +22.6, +15.4 (vibrations borrowed from the most alike state; soft modes, so its free energy is rough)
S1489, P1, 31.39: +35.9; +34.8, +30.0, +22.7, +15.5 (its lowest state is S1441; vibrations borrowed from the most alike state; soft modes, so its free energy is rough)
S1285, Cm, 31.72: +32.7; +31.7, +30.3, +28.4, +26.5 (vibrations borrowed from the most alike state)
S1573, P1, 31.26: +39.6; +36.6, +31.8, +24.5, +17.3 (vibrations borrowed from the most alike state; soft modes, so its free energy is rough)
S1663, P1, 32.21: +36.5; +35.7, +33.1, +25.8, +18.6 (its lowest state is S1457; vibrations borrowed from the most alike state; soft modes, so its free energy is rough)
S1697, P1, 31.56: +41.4; +38.4, +33.6, +26.3, +19.1 (vibrations borrowed from the most alike state; soft modes, so its free energy is rough)
S1728, P1, 31.46: +41.9; +38.9, +34.1, +26.8, +19.6 (vibrations borrowed from the most alike state; soft modes, so its free energy is rough)
S1835, P1, 31.91: +44.7; +45.1, +45.9, +47.3, +48.8 (vibrations borrowed from the most alike state)

In this potential, at 100, 200 and 300 K SrSn3PbTe9 is unstable, and would split into Sn5Te6Pb, SnTe2Pb, SrTe and Te; at 450 and 600 K it is unstable, and would split into Sn5Te6Pb, SnTe4Pb3, SrTe and Te; at 750 and 900 K it is within 5 meV/atom of Sn5Te6Pb, SnTe4Pb3, SrTe and Te, which is taken as too close to call. The products are the lowest mixture of the competing phases at each temperature, as ordered harmonic solids or ideal gases at 1 bar. There are no liquids, so a temperature at which a gas appears is rough. They form no solid solutions, which flatters a hot crystal. Nothing here says how fast it would split. Among the products at 0 K, SnTe came from a known structure with an element swapped. SnTe and SnTe2Pb had over 1% of imaginary modes in a small supercell, which were counted as real, so the products' free energy is rough. At 300 K, the form of Sn5Te6Pb that is used had over 1% of imaginary modes in a small supercell, so the products' free energy is rough.

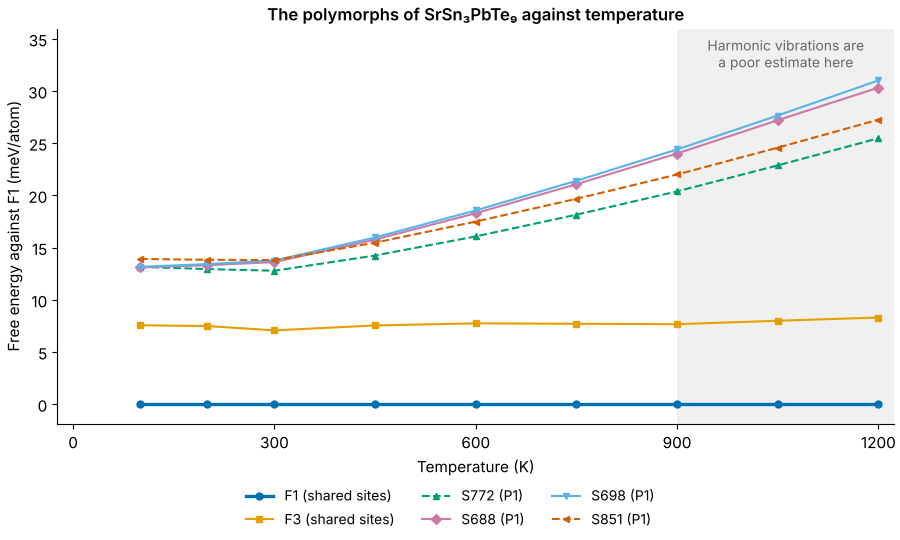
The free energies of the 6 polymorphs that come nearest to the lowest at some temperature up to 900 K, each with harmonic vibrations and any orderings of its own. The lowest is F1 from 100 to 900 K. The next is F3 at 300 K, 7.1 meV/atom higher, and F3 at 900 K, 7.7 meV/atom higher. Dashed lines are rough: S772 and S851 have a like state's vibrations.

